# The vibrations of SrMnAg2I8

The nominal charges in SrMnAg2I8 are Sr +2, Mn +4, Ag +1 and I -1. These are the harmonic vibrations of its low states, in a learned interatomic potential.

## S1, at 0.0 meV/atom

Harmonic phonons, in a supercell of 48 atoms: the mean frequency is 2.44 THz and the highest 5.43 THz.
At Γ, in THz: 0.00 0.00 0.00 0.50 0.56 0.61 0.63 0.66 0.72 0.81 0.86 0.90 0.91 0.93 1.04 1.13 1.18 1.22 1.24 1.26 1.28 1.43 1.44 1.48 1.52 1.64 1.70 1.77 1.80 1.92 1.96 1.97 2.01 2.02 2.03 2.07 2.09 2.28 2.40 2.45 2.57 2.63 2.71 2.82 2.82 2.83 2.86 3.00 3.07 3.16 3.22 3.35 3.50 3.51 3.53 3.59 3.60 3.64 3.67 3.75 3.81 3.87 3.93 4.00 4.17 4.25 4.36 4.47 4.94 5.12 5.25 5.43
This small supercell only interpolates most wave vectors, so imaginary modes in it are weak evidence of instability. They came out at q = (0, 0.5, 0.5), 0.49i THz.
The zero-point energy is 15.2 meV/atom. The vibrational free energy is -85.7 meV/atom at 300 K and -514.3 at 900 K, with entropies of 6.36 and 9.64 k per atom.

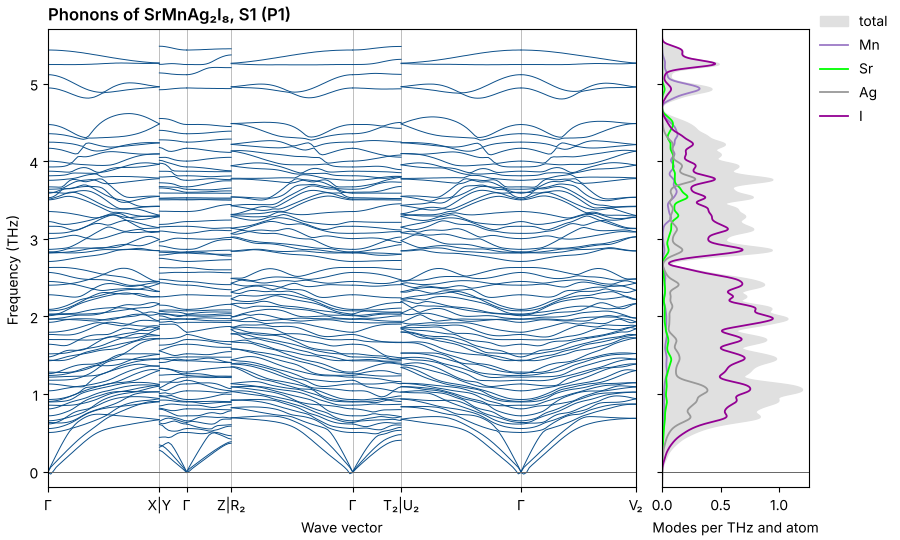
The phonon dispersion of S1, the lowest state, and its density of states by element, from finite displacements in a supercell of 384 atoms in the learned potential, with no splitting of longitudinal and transverse optical modes at Γ. No branch is imaginary by more than 0.1i THz. The search's smaller supercell had given 0.49i THz at q = (0, 0.5, 0.5), which this one doesn't bear out. The top tenth of the frequency range, which ends near 5.5 THz, is 71% I and 27% Mn by kinetic energy, and the lowest 15% of the modes are 66% I and 28% Ag.

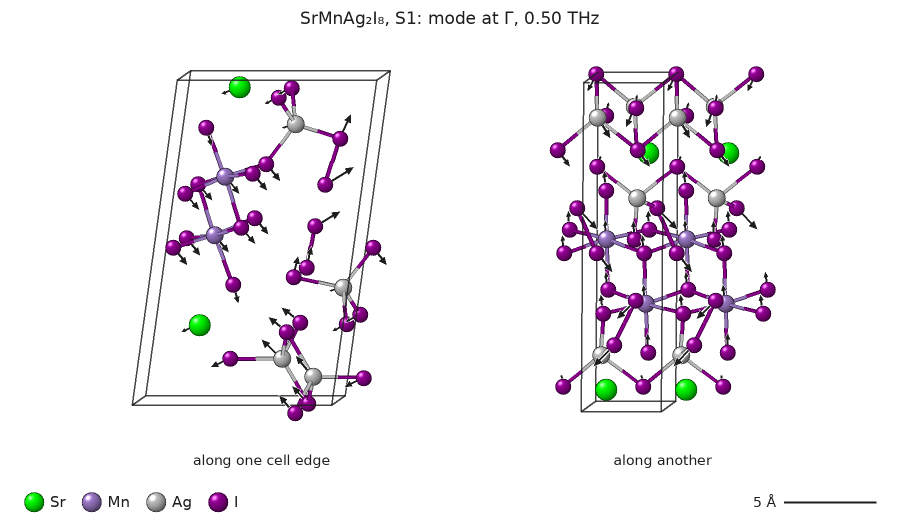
The lowest optical mode at Γ, in S1: 0.50 THz (17 cm⁻¹). By kinetic energy it is 82% I and 13% Ag. The arrows give the atoms' displacements, much enlarged and seen along two edges of the cell. Those under 15% of the largest are left out.

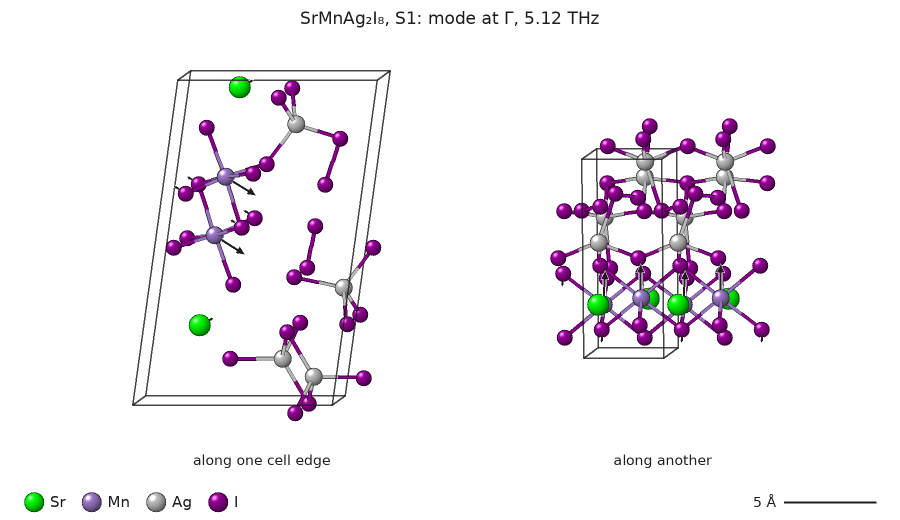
The mode at Γ in which Mn carries most of the motion, in S1: 5.12 THz (171 cm⁻¹). By kinetic energy it is 79% Mn and 17% I. The arrows give the atoms' displacements, much enlarged and seen along two edges of the cell. Those under 15% of the largest are left out.

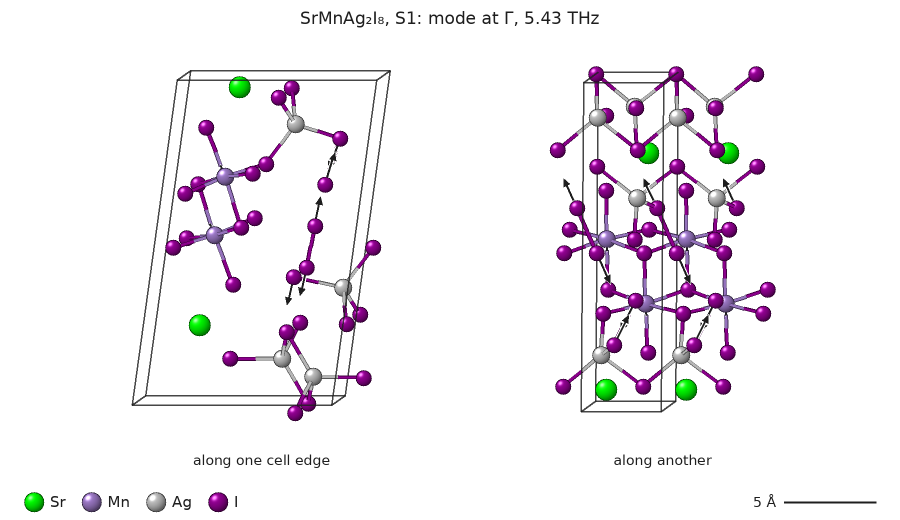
The highest mode at Γ, in S1: 5.43 THz (181 cm⁻¹). By kinetic energy it is 99% I. The arrows give the atoms' displacements, much enlarged and seen along two edges of the cell. Those under 15% of the largest are left out.

## S3, at +1.2 meV/atom

Harmonic phonons, in a supercell of 48 atoms: the mean frequency is 2.42 THz and the highest 5.79 THz.
At Γ, in THz: 0.00 0.00 0.00 0.29 0.48 0.53 0.56 0.61 0.65 0.70 0.75 0.85 0.96 1.04 1.08 1.09 1.14 1.17 1.23 1.26 1.27 1.34 1.37 1.42 1.44 1.48 1.62 1.72 1.77 1.81 1.90 1.95 1.97 2.04 2.11 2.20 2.27 2.32 2.36 2.41 2.46 2.52 2.62 2.69 2.75 2.91 2.96 3.01 3.06 3.07 3.15 3.27 3.28 3.38 3.40 3.49 3.51 3.57 3.62 3.68 3.79 3.90 4.00 4.07 4.17 4.28 4.39 4.61 5.11 5.19 5.40 5.79
This small supercell only interpolates most wave vectors, so imaginary modes in it are weak evidence of instability. They came out at q = (0, 0.5, 0.5), 0.45i THz.
On the mesh, 0.1% of the modes came out below 0.3i THz. Imaginary modes count as real in what follows.
The zero-point energy is 15.0 meV/atom. The vibrational free energy is -87.0 meV/atom at 300 K and -518.2 at 900 K, with entropies of 6.41 and 9.69 k per atom.

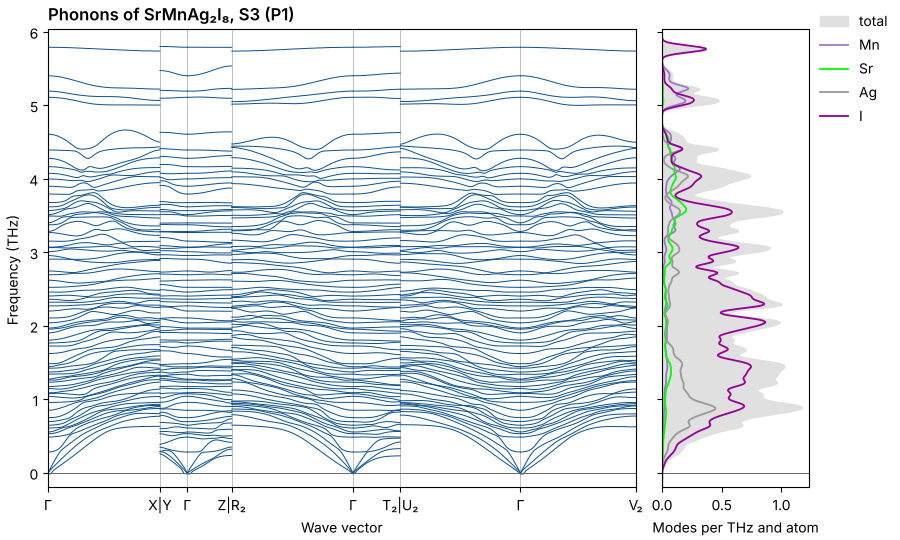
The phonon dispersion of S3, at +1.2 meV/atom, and its density of states by element, from finite displacements in a supercell of 384 atoms in the learned potential, with no splitting of longitudinal and transverse optical modes at Γ. No branch is imaginary. The search's smaller supercell had given 0.45i THz at q = (0, 0.5, 0.5), which this one doesn't bear out. The top tenth of the frequency range, which ends near 5.8 THz, is 66% I and 33% Mn by kinetic energy, and the lowest 15% of the modes are 61% I and 34% Ag.

## S8, at +1.7 meV/atom

Harmonic phonons, in a supercell of 48 atoms: the mean frequency is 2.39 THz and the highest 5.82 THz.
At Γ, in THz: 0.00 0.00 0.00 0.33 0.41 0.54 0.57 0.64 0.75 0.78 0.84 0.87 0.96 1.02 1.05 1.13 1.15 1.21 1.27 1.36 1.39 1.51 1.55 1.56 1.66 1.75 1.77 1.78 1.84 1.87 1.94 1.97 1.98 2.04 2.06 2.14 2.22 2.28 2.29 2.32 2.39 2.51 2.56 2.66 2.73 2.77 2.86 2.96 3.00 3.05 3.10 3.14 3.20 3.32 3.34 3.37 3.52 3.58 3.62 3.65 3.72 3.76 3.83 4.08 4.14 4.27 4.31 4.39 4.55 4.81 5.51 5.82
This small supercell only interpolates most wave vectors, so imaginary modes in it are weak evidence of instability. They came out at q = (0, 0.5, 0.5), 0.37i THz.
On the mesh, 0.2% of the modes came out below 0.3i THz. Imaginary modes count as real in what follows.
The zero-point energy is 14.8 meV/atom. The vibrational free energy is -87.8 meV/atom at 300 K and -520.8 at 900 K, with entropies of 6.44 and 9.72 k per atom.

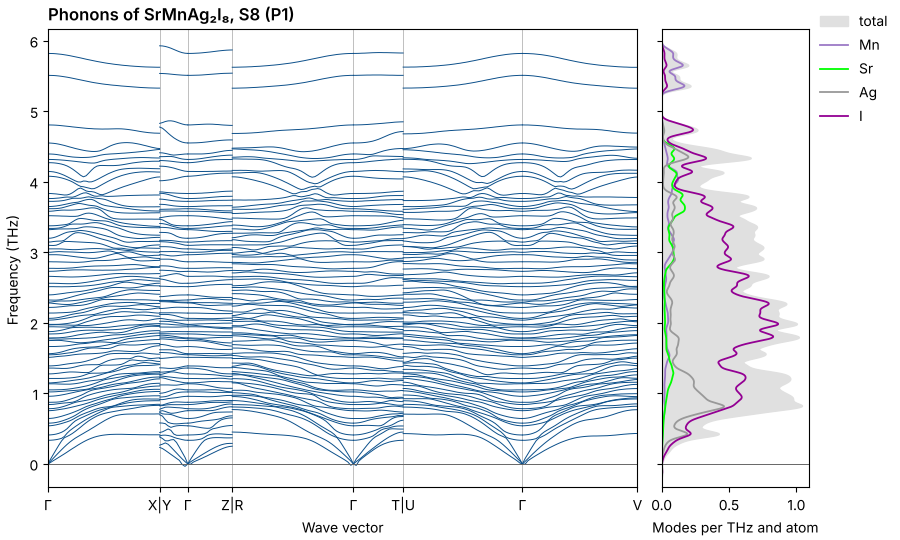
The phonon dispersion of S8, at +1.7 meV/atom, and its density of states by element, from finite displacements in a supercell of 384 atoms in the learned potential, with no splitting of longitudinal and transverse optical modes at Γ. No branch is imaginary by more than 0.1i THz. The search's smaller supercell had given 0.37i THz at q = (0, 0.5, 0.5), which this one doesn't bear out. The top tenth of the frequency range, which ends near 5.9 THz, is 79% Mn and 19% I by kinetic energy, and the lowest 15% of the modes are 56% I and 38% Ag.
